# Thermoelectric transport: Cs6KTlZn6Au4Cl24, polymorph S25

The bands are VASP's, in r²SCAN, with a Hubbard U where the polymorph has one.

The nominal charges in Cs6KTlZn6Au4Cl24 are Cs +1, K +1, Tl +1, Zn +2, Au +1 and Cl -1.

## Thermoelectric transport in Cs6KTlZn6Au4Cl24 (S25)

The values are those of state S25, which stands for the polymorph. The bands, and any rates of scattering, are those of the calculation of the carriers.

### From the bands alone

The Seebeck coefficient S is the mean entropy that a carrier takes with it, over its charge. It depends on how the time between collisions changes with energy, and not on its size, so with few carriers, all of one kind, the bands nearly settle it. Rigid bands are filled to each doping. Two simple models show how much it hangs on the scattering: one time for all carriers, and a rate in proportion to the density of states, as sound waves give. σ/τ is the conductivity for each second of that one time. A mean S is tr(σS)/tr σ, in which each direction counts by its conductivity, so off-diagonal terms can put it outside the three entries shown. The second model's rate can turn the sign of S, which is that model's doing and no prediction. Where heat excites about as many carriers as the doping gives, electrons and holes cancel in S, which then hangs on the gap and on the ratio of their times.

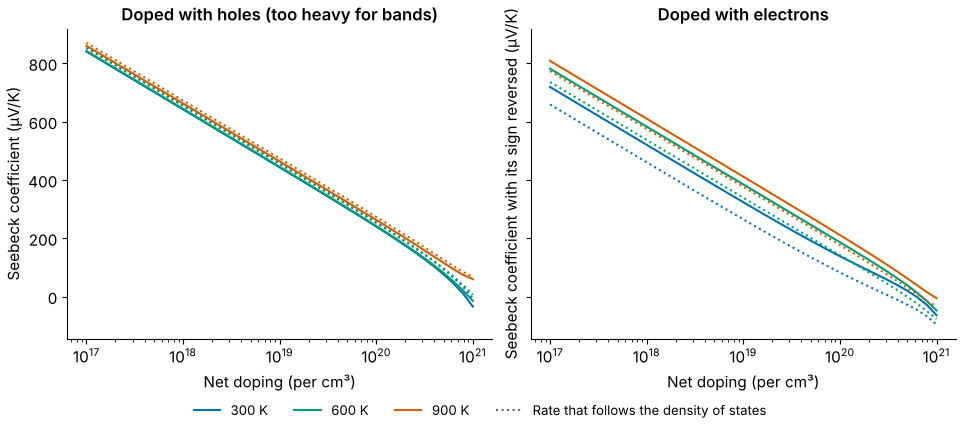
The Seebeck coefficient of Cs6KTlZn6Au4Cl24 (S25) from its bands alone, for grains side by side. Solid lines give every carrier the same time between collisions, and dotted ones a rate of scattering in proportion to the density of states. Where the carriers are too heavy for bands, the values are only formal.

With holes, which are too heavy for band transport, so that these are formal values, BoltzTraP2's sums give the following, with S in μV/K:

| T (K) | Net doping per cm³ | Fermi level into the band (eV) | S xx | S yy | S zz | Mean S | Mean S in the second model | σ/τ (S/(m s)) |
| --- | --- | --- | --- | --- | --- | --- | --- | --- |
| 300 | 10¹⁷ | −0.234 | +838 | +830 | +856 | +840 | +852 | 5.69×10¹³ |
| 300 | 3×10¹⁷ | −0.206 | +743 | +735 | +762 | +746 | +758 | 1.71×10¹⁴ |
| 300 | 10¹⁸ | −0.174 | +639 | +632 | +658 | +642 | +654 | 5.69×10¹⁴ |
| 300 | 3×10¹⁸ | −0.146 | +544 | +537 | +563 | +547 | +559 | 1.70×10¹⁵ |
| 300 | 10¹⁹ | −0.115 | +440 | +433 | +459 | +443 | +455 | 5.66×10¹⁵ |
| 300 | 3×10¹⁹ | −0.086 | +344 | +337 | +363 | +347 | +360 | 1.68×10¹⁶ |
| 300 | 10²⁰ | −0.053 | +237 | +230 | +256 | +240 | +253 | 5.39×10¹⁶ |
| 300 | 3×10²⁰ | −0.021 | +130 | +125 | +149 | +133 | +149 | 1.43×10¹⁷ |
| 300 | 10²¹ | +0.032 | −39 | −39 | −20 | −34 | −6 | 2.40×10¹⁷ |
| 600 | 10¹⁷ | −0.484 | +840 | +837 | +849 | +842 | +854 | 3.04×10¹³ |
| 600 | 3×10¹⁷ | −0.427 | +746 | +743 | +754 | +747 | +759 | 9.12×10¹³ |
| 600 | 10¹⁸ | −0.365 | +642 | +639 | +651 | +644 | +656 | 3.04×10¹⁴ |
| 600 | 3×10¹⁸ | −0.308 | +547 | +544 | +556 | +549 | +561 | 9.11×10¹⁴ |
| 600 | 10¹⁹ | −0.245 | +443 | +440 | +452 | +445 | +457 | 3.02×10¹⁵ |
| 600 | 3×10¹⁹ | −0.188 | +348 | +345 | +356 | +349 | +361 | 8.97×10¹⁵ |
| 600 | 10²⁰ | −0.123 | +240 | +238 | +249 | +242 | +254 | 2.87×10¹⁶ |
| 600 | 3×10²⁰ | −0.059 | +135 | +133 | +143 | +136 | +150 | 7.58×10¹⁶ |
| 600 | 10²¹ | +0.042 | −14 | −17 | −12 | −15 | +7 | 1.29×10¹⁷ |
| 900 | 10¹⁷ | −0.737 | +859 | +864 | +869 | +860 | +870 | 2.06×10¹³ |
| 900 | 3×10¹⁷ | −0.652 | +764 | +770 | +776 | +766 | +776 | 6.19×10¹³ |
| 900 | 10¹⁸ | −0.559 | +661 | +667 | +673 | +662 | +672 | 2.06×10¹⁴ |
| 900 | 3×10¹⁸ | −0.473 | +566 | +572 | +579 | +567 | +578 | 6.19×10¹⁴ |
| 900 | 10¹⁹ | −0.380 | +462 | +468 | +475 | +464 | +474 | 2.05×10¹⁵ |
| 900 | 3×10¹⁹ | −0.294 | +367 | +373 | +380 | +368 | +379 | 6.10×10¹⁵ |
| 900 | 10²⁰ | −0.197 | +261 | +268 | +274 | +263 | +273 | 1.96×10¹⁶ |
| 900 | 3×10²⁰ | −0.102 | +162 | +171 | +176 | +163 | +174 | 5.22×10¹⁶ |
| 900 | 10²¹ | +0.036 | +58 | +86 | +84 | +60 | +67 | 1.06×10¹⁷ |

With four different tenths of the k-points left out of the fit, the mean S at 300 K and 10¹⁹ holes per cm³ is +442.8, +442.9, +442.8 and +442.9.

With electrons, BoltzTraP2's sums give the following, with S in μV/K:

| T (K) | Net doping per cm³ | Fermi level into the band (eV) | S xx | S yy | S zz | Mean S | Mean S in the second model | σ/τ (S/(m s)) |
| --- | --- | --- | --- | --- | --- | --- | --- | --- |
| 300 | 10¹⁷ | −0.156 | −725 | −706 | −720 | −719 | −659 | 1.76×10¹⁵ |
| 300 | 3×10¹⁷ | −0.128 | −630 | −612 | −625 | −624 | −564 | 5.28×10¹⁵ |
| 300 | 10¹⁸ | −0.096 | −527 | −508 | −521 | −520 | −461 | 1.76×10¹⁶ |
| 300 | 3×10¹⁸ | −0.068 | −432 | −413 | −427 | −426 | −367 | 5.26×10¹⁶ |
| 300 | 10¹⁹ | −0.035 | −330 | −311 | −324 | −324 | −265 | 1.73×10¹⁷ |
| 300 | 3×10¹⁹ | −0.003 | −240 | −218 | −233 | −232 | −175 | 5.05×10¹⁷ |
| 300 | 10²⁰ | +0.040 | −148 | −121 | −137 | −139 | −83 | 1.52×10¹⁸ |
| 300 | 3×10²⁰ | +0.093 | −75 | −34 | −53 | −60 | −7 | 3.36×10¹⁸ |
| 300 | 10²¹ | +0.181 | +49 | +91 | +83 | +64 | +96 | 3.48×10¹⁸ |
| 600 | 10¹⁷ | −0.377 | −791 | −765 | −778 | −781 | −736 | 1.05×10¹⁵ |
| 600 | 3×10¹⁷ | −0.320 | −696 | −670 | −683 | −687 | −641 | 3.15×10¹⁵ |
| 600 | 10¹⁸ | −0.258 | −593 | −566 | −580 | −583 | −537 | 1.05×10¹⁶ |
| 600 | 3×10¹⁸ | −0.201 | −498 | −472 | −485 | −488 | −443 | 3.14×10¹⁶ |
| 600 | 10¹⁹ | −0.138 | −394 | −368 | −381 | −385 | −339 | 1.04×10¹⁷ |
| 600 | 3×10¹⁹ | −0.079 | −300 | −273 | −287 | −290 | −245 | 3.03×10¹⁷ |
| 600 | 10²⁰ | −0.010 | −197 | −168 | −182 | −186 | −142 | 9.24×10¹⁷ |
| 600 | 3×10²⁰ | +0.064 | −99 | −69 | −83 | −89 | −47 | 2.14×10¹⁸ |
| 600 | 10²¹ | +0.186 | +47 | +58 | +48 | +47 | +77 | 2.55×10¹⁸ |
| 900 | 10¹⁷ | −0.618 | −814 | −796 | −807 | −808 | −773 | 6.82×10¹⁴ |
| 900 | 3×10¹⁷ | −0.533 | −719 | −701 | −712 | −714 | −679 | 2.05×10¹⁵ |
| 900 | 10¹⁸ | −0.439 | −615 | −597 | −609 | −610 | −575 | 6.82×10¹⁵ |
| 900 | 3×10¹⁸ | −0.354 | −520 | −503 | −514 | −515 | −480 | 2.04×10¹⁶ |
| 900 | 10¹⁹ | −0.260 | −417 | −399 | −410 | −411 | −376 | 6.75×10¹⁶ |
| 900 | 3×10¹⁹ | −0.173 | −321 | −304 | −315 | −316 | −281 | 1.98×10¹⁷ |
| 900 | 10²⁰ | −0.074 | −216 | −198 | −210 | −211 | −177 | 6.14×10¹⁷ |
| 900 | 3×10²⁰ | +0.028 | −115 | −100 | −111 | −111 | −78 | 1.49×10¹⁸ |
| 900 | 10²¹ | +0.186 | +24 | −1 | −11 | +6 | +33 | 2.19×10¹⁸ |

With four different tenths of the k-points left out of the fit, the mean S at 300 K and 10¹⁹ electrons per cm³ is −322.4, −322.9, −324.1 and −323.7.

### Limits

The error bar on a Seebeck coefficient from the bands alone is its largest change when a tenth of the k-points is left out of the fit. That covers the sampling alone, and not the functional or the model. Spin–orbit coupling is left out of S25, though heavy elements make up much of a band edge in the run that relaxed the cell, so that side's mass is uncertain. No power factor is given for holes. The holes' conductivity mass is over 3 electron masses, so they would go only about an atomic spacing between collisions, and band transport doesn't describe them. No power factor is given for electrons. It would need the static permittivity and the elastic constants of this cell from DFT. The holes are so heavy that they may hop, and the Seebeck coefficient of a band then doesn't apply. The bands are taken as rigid, and as they are at 0 K. Whether the crystal can be doped so far, or survives these temperatures, isn't decided here.
